# Inelastic neutron scattering: Ta3Al5Te12N2, polymorph S13

The nominal charges in Ta3Al5Te12N2 are Ta +5, Al +3, Te -2 and N -3.

The phonons here are calculated in the learned interatomic potential that was used for the structure search.

A neutron that creates a phonon loses that phonon's energy, so the scattering at each momentum transfer Q maps the spectrum. For one mode of angular frequency ω and eigenvector e, the strength is |Σ b·exp(−Q·U·Q/2)·(Q·e)/√m|²·(n + 1)·ħ/(2ω). Σ runs over the primitive cell's N atoms, b is the natural element's coherent scattering length in pymatgen's table, U the atom's mean square displacement, m its mass and n the mode's occupation. The dynamical matrix is taken at Q with the atoms' positions in its phases, so e already holds the phase factor through which the atoms interfere. S(Q, E) is the sum of the strengths in an energy bin, averaged over the directions of Q, and divided by N and by the bin's width. Modes under 0.1 THz are left out.

## Polymorph S13

The phonons are the learned potential's, from a supercell of 1540 atoms. In each of 40 shells of Q, 0.25 1/Å thick, 100 vectors were drawn at random. The table gives S(Q, E) in thousandths of fm² per meV and atom, averaged over ranges of Q in 1/Å. Empty rows are skipped. Below the optical modes the scattering comes from few of the vectors, and is the least sure. Warming fills the low modes, but its thermal factor also weakens every one-phonon line, so the warm spectrum can lie under the cold one at high energies.

| Energy (meV) | 20 K, Q 0 to 2 | 20 K, Q 2 to 4 | 20 K, Q 4 to 6 | 20 K, Q 6 to 8 | 20 K, Q 8 to 10 | 300 K, Q 2 to 10 |
| --- | --- | --- | --- | --- | --- | --- |
| 0.0 to 2.6 | 3.3 | 23.1 | 74.6 | 102.9 | 174.0 | 515.0 |
| 2.6 to 5.2 | 4.8 | 39.5 | 105.8 | 192.4 | 298.3 | 455.5 |
| 5.2 to 7.9 | 3.3 | 31.6 | 80.4 | 151.0 | 226.1 | 260.8 |
| 7.9 to 10.5 | 3.1 | 32.5 | 82.8 | 147.9 | 224.6 | 210.9 |
| 10.5 to 13.1 | 1.7 | 20.3 | 51.3 | 94.2 | 139.6 | 115.2 |
| 13.1 to 15.7 | 1.5 | 15.0 | 38.8 | 72.1 | 108.6 | 77.6 |
| 15.7 to 18.4 | 1.3 | 9.8 | 24.7 | 47.1 | 71.8 | 45.5 |
| 18.4 to 21.0 | 0.7 | 4.2 | 11.2 | 20.8 | 32.0 | 19.3 |
| 21.0 to 23.6 | 1.3 | 6.5 | 17.5 | 31.7 | 49.1 | 25.4 |
| 23.6 to 26.2 | 1.7 | 9.2 | 23.1 | 42.1 | 59.4 | 30.1 |
| 26.2 to 28.9 | 1.2 | 7.3 | 17.9 | 31.5 | 43.7 | 21.5 |
| 28.9 to 31.5 | 1.6 | 9.2 | 26.4 | 46.2 | 60.9 | 28.6 |
| 31.5 to 34.1 | 0.9 | 5.7 | 15.4 | 26.8 | 39.3 | 16.8 |
| 34.1 to 36.7 | 1.3 | 9.1 | 21.9 | 38.8 | 56.3 | 24.8 |
| 36.7 to 39.3 | 0.9 | 5.6 | 14.2 | 27.0 | 38.4 | 15.8 |
| 39.3 to 42.0 | 1.6 | 10.4 | 28.6 | 50.5 | 73.4 | 29.9 |
| 42.0 to 44.6 | 0.5 | 3.4 | 8.7 | 16.2 | 23.1 | 8.9 |
| 44.6 to 47.2 | 0.4 | 3.3 | 8.4 | 15.2 | 21.7 | 8.1 |
| 63.0 to 65.6 | 0.1 | 0.4 | 1.0 | 1.9 | 2.8 | 0.9 |
| 65.6 to 68.2 | 0.1 | 0.4 | 0.9 | 1.7 | 2.8 | 0.9 |
| 73.4 to 76.1 | 0.7 | 4.3 | 12.1 | 20.1 | 29.9 | 12.3 |
| 76.1 to 78.7 | 0.6 | 4.2 | 10.7 | 19.4 | 28.8 | 11.5 |
| 81.3 to 83.9 | 0.8 | 5.6 | 15.4 | 27.9 | 43.8 | 16.2 |
| 83.9 to 86.6 | 0.4 | 2.2 | 5.1 | 9.4 | 15.5 | 5.7 |
| 94.4 to 97.1 | 0.2 | 1.1 | 3.0 | 5.0 | 8.8 | 2.6 |
| 97.1 to 99.7 | 0.2 | 1.6 | 3.9 | 6.7 | 9.9 | 3.3 |
| 99.7 to 102.3 | 0.4 | 2.5 | 6.3 | 11.2 | 18.4 | 5.6 |
| 112.8 to 115.4 | 0.5 | 3.4 | 8.6 | 16.6 | 24.1 | 7.2 |
| 115.4 to 118.0 | 0.3 | 1.6 | 3.4 | 5.8 | 9.0 | 2.7 |

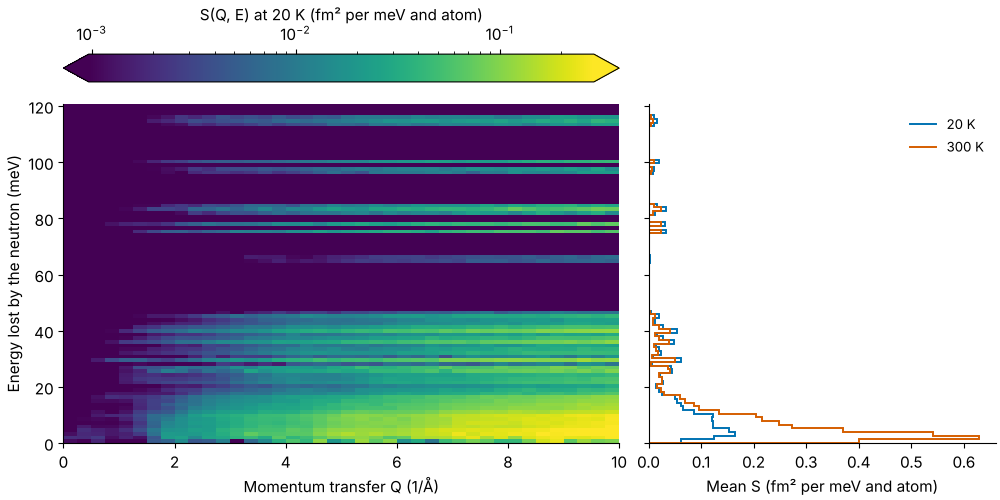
The coherent one-phonon scattering by a powder of S13 at 20 K (left, on a logarithmic scale), and its mean over Q from 2 to 10 1/Å at two temperatures (right). The speckle comes from sampling 100 vectors in each shell of Q.

These are the peaks of the mean spectrum at 20 K. A peak is a bin, 1.31 meV wide, that stands over three combined standard errors above the dip between it and any higher one. The search starts after the first bin that lies wholly above 0.1 THz, and at most the ten highest are listed.

| Energy (meV) | THz | S (fm² per meV and atom) | Standard error of S over ten batches of directions |
| --- | --- | --- | --- |
| 3.3 | 0.79 | 0.1646 | ±0.0025 |
| 21.6 | 5.23 | 0.0276 | ±0.0003 |
| 25.6 | 6.18 | 0.0453 | ±0.0011 |
| 29.5 | 7.14 | 0.0627 | ±0.0010 |
| 32.1 | 7.77 | 0.0240 | ±0.0004 |
| 36.1 | 8.72 | 0.0486 | ±0.0008 |
| 40.0 | 9.67 | 0.0538 | ±0.0010 |
| 75.4 | 18.23 | 0.0332 | ±0.0011 |
| 78.0 | 18.87 | 0.0316 | ±0.0005 |
| 83.3 | 20.14 | 0.0332 | ±0.0010 |

## Limits

The bars cover the sampling alone. Incoherent scattering, absorption, scattering by several phonons and the modes' widths are left out, as is which Q and E an instrument can reach. No separate long-range electric term is added to the phonons, so the splitting of longitudinal from transverse optical modes is missing at Γ and rough near it.
